# Thermal expansion and heat capacity: Lu9Nb2Tl, polymorph F3 (part 1 of 2)

Lu9Nb2Tl is treated as an alloy, with no charges.

The phonons here are calculated in the learned interatomic potential that was used for the structure search.

A harmonic crystal doesn't expand. A real one does because its frequencies change with strain, so that straining it can lower the phonons' free energy at the cost of some elastic energy. Two routes are taken. The first expands to first order about the static structure, which gives every direction. The second finds the least of the free energy over several volumes, which also gives the bulk modulus against temperature, but it keeps the static shape of the cell at each volume. Neither includes the change of frequency that the phonons' own amplitudes bring.

Polymorph F3 is an ensemble of orderings. The values are for ordering F3-1 (Pmm2, 48 atoms) and ordering F3-153 (Pmm2, 48 atoms), which stand for 77% and 21% of its weight at 300 K, each for itself and for any uncalculated orderings that are assigned to it. Its values are their averages with those weights, scaled to add up to one, at every temperature, and a spread is their weighted standard deviation. Each is a periodic ordering, so disorder within a crystal isn't included.

## Ordering F3-1

The ordering (Pmm2, 48 atoms) was taken from DFT and relaxed again in the learned potential, since phonons need a structure at rest in the forces that are used. Its volume went from 26.170 to 26.171 Å³ per atom, a change of 0.0%, and the furthest that an atom moved within the cell was 0.010 Å. The conventional cell is then a = 4.788, b = 4.789 and c = 54.785 Å, with α = 90.0°, β = 90.0° and γ = 90.0°.

The force constants come from moving each of the 48 atoms of the primitive cell by ±0.02 Å along three axes, in a supercell of 2688 atoms whose shortest repeat is 38.3 Å. On a mesh of 16×16×2 wave vectors, which avoids Γ, the frequencies reach 5.90 THz and average 2.69 THz. The lowest is 0.17 THz, so none is imaginary.

The mesh's modes are spread as follows, per atom of the crystal. Each mode is divided among the elements by their shares of its kinetic energy.

| Frequency (THz) | All | Nb | Lu | Tl |
| --- | --- | --- | --- | --- |
| 0.00 to 0.20 | 0.0007 | 0.0001 | 0.0005 | 0.0001 |
| 0.20 to 0.39 | 0.0023 | 0.0002 | 0.0019 | 0.0002 |
| 0.39 to 0.59 | 0.0078 | 0.0006 | 0.0064 | 0.0008 |
| 0.59 to 0.79 | 0.0147 | 0.0011 | 0.0120 | 0.0016 |
| 0.79 to 0.98 | 0.0280 | 0.0020 | 0.0230 | 0.0030 |
| 0.98 to 1.18 | 0.0935 | 0.0042 | 0.0838 | 0.0056 |
| 1.18 to 1.38 | 0.1007 | 0.0040 | 0.0885 | 0.0081 |
| 1.38 to 1.57 | 0.1042 | 0.0081 | 0.0862 | 0.0099 |
| 1.57 to 1.77 | 0.1657 | 0.0216 | 0.1227 | 0.0213 |
| 1.77 to 1.97 | 0.2177 | 0.0168 | 0.1517 | 0.0492 |
| 1.97 to 2.16 | 0.3025 | 0.0152 | 0.1889 | 0.0984 |
| 2.16 to 2.36 | 0.2561 | 0.0133 | 0.2110 | 0.0318 |
| 2.36 to 2.56 | 0.1979 | 0.0125 | 0.1771 | 0.0083 |
| 2.56 to 2.76 | 0.1864 | 0.0093 | 0.1714 | 0.0056 |
| 2.76 to 2.95 | 0.1931 | 0.0121 | 0.1778 | 0.0031 |
| 2.95 to 3.15 | 0.2113 | 0.0212 | 0.1883 | 0.0018 |
| 3.15 to 3.35 | 0.2432 | 0.0180 | 0.2245 | 0.0007 |
| 3.35 to 3.54 | 0.1971 | 0.0212 | 0.1757 | 0.0002 |
| 3.54 to 3.74 | 0.1167 | 0.0258 | 0.0908 | 0.0001 |
| 3.74 to 3.94 | 0.0745 | 0.0348 | 0.0397 | 0.0000 |
| 3.94 to 4.13 | 0.0312 | 0.0231 | 0.0082 | 0.0000 |
| 4.13 to 4.33 | 0.0361 | 0.0263 | 0.0098 | 0.0000 |
| 4.33 to 4.53 | 0.0293 | 0.0237 | 0.0056 | 0.0000 |
| 4.53 to 4.72 | 0.0332 | 0.0314 | 0.0018 | 0.0000 |
| 4.72 to 4.92 | 0.0326 | 0.0313 | 0.0012 | 0.0000 |
| 4.92 to 5.12 | 0.0120 | 0.0118 | 0.0003 | 0.0000 |
| 5.12 to 5.31 | 0.0238 | 0.0232 | 0.0005 | 0.0000 |
| 5.31 to 5.51 | 0.0374 | 0.0370 | 0.0004 | 0.0000 |
| 5.51 to 5.71 | 0.0205 | 0.0204 | 0.0001 | 0.0000 |
| 5.71 to 5.90 | 0.0296 | 0.0295 | 0.0001 | 0.0000 |

### Heat capacity and entropy

With x = hν/kT, a mode adds k·x²eˣ/(eˣ − 1)² to the heat capacity, k[x/(eˣ − 1) − ln(1 − e⁻ˣ)] to the entropy, and hν/2 + kT ln(1 − e⁻ˣ) to the free energy. These are averaged over the mesh, and given per atom. The mean square frequency is 8.28 THz², which corresponds to a Debye temperature of (h/k)·√(5⟨ν²⟩/3) = 178 K.

| T (K) | Free energy (meV) | Energy (meV) | Entropy (k) | Cv (k) | Cv (J/(g K)) |
| --- | --- | --- | --- | --- | --- |
| 0 | 16.67 | 16.67 | 0.0000 | 0.0000 | 0.0000 |
| 30 | 16.37 | 17.47 | 0.4266 | 0.9684 | 0.0492 |
| 40 | 15.85 | 18.52 | 0.7724 | 1.4403 | 0.0731 |
| 50 | 15.03 | 19.92 | 1.1344 | 1.7992 | 0.0914 |
| 75 | 11.66 | 24.44 | 1.9782 | 2.3306 | 0.1183 |
| 100 | 6.61 | 29.77 | 2.6877 | 2.5859 | 0.1313 |
| 125 | 0.16 | 35.50 | 3.2808 | 2.7220 | 0.1382 |
| 150 | −7.46 | 41.46 | 3.7847 | 2.8016 | 0.1423 |
| 200 | −25.61 | 53.73 | 4.6038 | 2.8852 | 0.1465 |
| 250 | −46.89 | 66.26 | 5.2524 | 2.9256 | 0.1486 |
| 300 | −70.71 | 78.92 | 5.7880 | 2.9479 | 0.1497 |
| 350 | −96.66 | 91.65 | 6.2435 | 2.9616 | 0.1504 |
| 400 | −124.43 | 104.43 | 6.6396 | 2.9705 | 0.1508 |
| 450 | −153.81 | 117.24 | 6.9898 | 2.9766 | 0.1511 |
| 500 | −184.61 | 130.08 | 7.3037 | 2.9811 | 0.1514 |
| 600 | −249.96 | 155.80 | 7.8477 | 2.9868 | 0.1517 |
| 700 | −319.63 | 181.55 | 8.3084 | 2.9903 | 0.1518 |
| 800 | −392.98 | 207.33 | 8.7079 | 2.9926 | 0.1520 |
| 900 | −469.57 | 233.12 | 9.0605 | 2.9941 | 0.1520 |
| 1000 | −549.03 | 258.93 | 9.3760 | 2.9952 | 0.1521 |

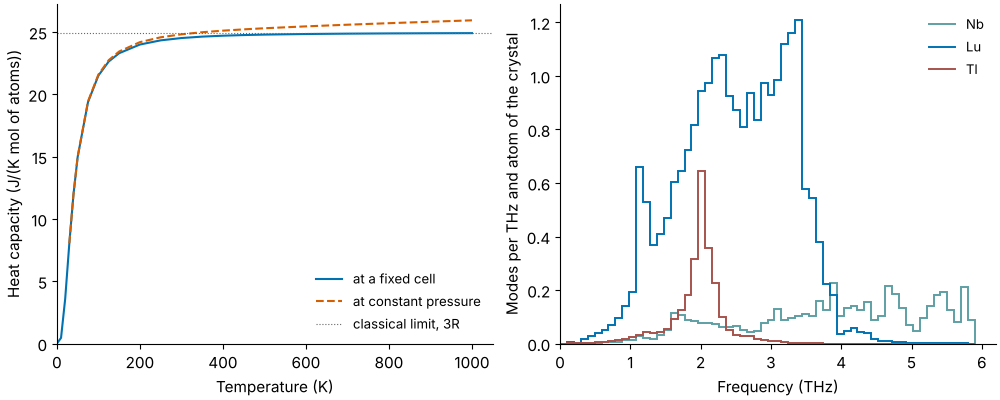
The lattice's heat capacity in ordering F3-1 (left), and the density of the phonons from which it comes, divided among the elements by their shares of each mode's kinetic energy (right).

### Stiffness

The cell was strained by ±0.6% in each of the six Voigt directions, with shears as engineering strains, and its atoms were relaxed each time. x, y and z are the Cartesian axes in which the conventional cell's unit vectors are a = (0.000, −1.000, 0.000), b = (−1.000, 0.000, 0.000), c = (0.000, 0.000, −1.000). Stresses are in GPa, and positive in tension.

| Strain | xx | yy | zz | yz | xz | xy | Energy (meV/atom) | Largest shift (Å) |
| --- | --- | --- | --- | --- | --- | --- | --- | --- |
| +xx | 0.516 | 0.224 | 0.258 | 0.000 | 0.000 | 0.000 | 0.254 | 0.013 |
| −xx | −0.522 | −0.233 | −0.270 | 0.000 | 0.000 | 0.000 | 0.256 | 0.014 |
| +yy | 0.224 | 0.515 | 0.259 | 0.000 | 0.000 | 0.000 | 0.254 | 0.014 |
| −yy | −0.233 | −0.521 | −0.270 | 0.000 | 0.000 | 0.000 | 0.256 | 0.014 |
| +zz | 0.258 | 0.259 | 0.508 | 0.000 | 0.000 | 0.000 | 0.251 | 0.013 |
| −zz | −0.269 | −0.270 | −0.517 | 0.000 | 0.000 | 0.000 | 0.254 | 0.013 |
| +yz | 0.000 | −0.002 | −0.003 | 0.242 | 0.000 | 0.000 | 0.118 | 0.014 |
| −yz | 0.000 | −0.002 | −0.003 | −0.242 | 0.000 | 0.000 | 0.118 | 0.014 |
| +xz | −0.002 | 0.000 | −0.003 | 0.000 | 0.241 | 0.000 | 0.118 | 0.016 |
| −xz | −0.002 | 0.000 | −0.003 | 0.000 | −0.241 | 0.000 | 0.118 | 0.016 |
| +xy | −0.002 | −0.002 | 0.001 | 0.000 | 0.000 | 0.248 | 0.122 | 0.000 |
| −xy | −0.002 | −0.002 | 0.001 | 0.000 | 0.000 | −0.248 | 0.122 | 0.000 |

Each column of the stiffness is the difference between two such stresses over 0.012. So C₁₁ = (0.516 − (−0.522))/0.012 = 86.5 GPa. Making the matrix symmetric and giving it the relaxed structure's symmetry changes no entry by more than 0.1 GPa.

| C (GPa) | xx | yy | zz | yz | xz | xy |
| --- | --- | --- | --- | --- | --- | --- |
| xx | 86.5 | 38.1 | 44.0 | 0.0 | 0.0 | 0.0 |
| yy | 38.1 | 86.3 | 44.1 | 0.0 | 0.0 | 0.0 |
| zz | 44.0 | 44.1 | 85.4 | 0.0 | 0.0 | 0.0 |
| yz | 0.0 | 0.0 | 0.0 | 40.3 | 0.0 | 0.0 |
| xz | 0.0 | 0.0 | 0.0 | 0.0 | 40.2 | 0.0 |
| xy | 0.0 | 0.0 | 0.0 | 0.0 | 0.0 | 41.3 |

Its least eigenvalue is 39.7 GPa, so it resists every strain. Its inverse is the compliance S, and one over the sum of S's upper left nine entries is the static bulk modulus under even pressure, 56.7 GPa.

### Grüneisen parameters

The force constants were calculated again in each of the twelve strained cells. A mode with eigenvector e and angular frequency ω then has γᵢ = −⟨e|∂D/∂εᵢ|e⟩/(2ω²) = −∂ln ω/∂εᵢ, where D is the dynamical matrix, and its volume parameter is the mean of γ along x, y and z. The optical modes at Γ are these. Each tensor is given the relaxed structure's symmetry, since a supercell can have less. Modes within 0.005 THz share their mean.

| Mode | THz | Mostly | γ xx | γ yy | γ zz | γ volume |
| --- | --- | --- | --- | --- | --- | --- |
| 4 | 0.34 | Lu 86% | −0.02 | 0.07 | 2.18 | 0.74 |
| 5 | 0.34 | Lu 86% | −0.02 | 0.07 | 2.18 | 0.74 |
| 6 | 0.37 | Lu 73% | 0.54 | 0.64 | 2.58 | 1.25 |
| 7 | 0.37 | Lu 73% | 0.54 | 0.64 | 2.58 | 1.25 |
| 8 | 0.51 | Lu 71% | 1.53 | 1.50 | 1.55 | 1.53 |
| 9 | 0.54 | Lu 91% | 0.91 | 0.97 | 1.84 | 1.24 |
| 10 | 0.68 | Lu 83% | 0.38 | 0.33 | 2.24 | 0.98 |
| 11 | 0.68 | Lu 83% | 0.38 | 0.33 | 2.24 | 0.98 |
| 12 | 0.75 | Lu 75% | 0.52 | 0.57 | 2.52 | 1.20 |
| 13 | 0.75 | Lu 75% | 0.52 | 0.57 | 2.52 | 1.20 |
| 14 | 1.02 | Lu 75% | 1.33 | 1.31 | 1.77 | 1.47 |
| 15 | 1.03 | Lu 86% | 0.42 | 0.43 | 2.36 | 1.07 |
| 16 | 1.04 | Lu 87% | 0.42 | 0.43 | 2.36 | 1.07 |
| 17 | 1.07 | Lu 85% | 0.94 | 1.00 | 1.81 | 1.25 |
| 18 | 1.08 | Lu 74% | 0.49 | 0.47 | 2.63 | 1.20 |
| 19 | 1.08 | Lu 76% | 0.49 | 0.47 | 2.63 | 1.20 |
| 20 | 1.33 | Lu 76% | −1.19 | 1.13 | 3.17 | 1.04 |
| 21 | 1.35 | Lu 81% | 1.51 | −0.63 | 2.47 | 1.11 |
| 22 | 1.39 | Lu 70% | 1.18 | −0.84 | 3.33 | 1.22 |
| 23 | 1.41 | Lu 74% | −0.46 | 1.41 | 2.57 | 1.17 |
| 24 | 1.50 | Lu 68% | 1.26 | 1.35 | 1.91 | 1.51 |
| 25 | 1.55 | Nb 51% | −3.76 | −0.93 | 6.41 | 0.57 |
| 26 | 1.56 | Lu 80% | 1.20 | 1.21 | 1.66 | 1.36 |
| 27 | 1.61 | Lu 54% | 0.04 | −2.73 | 5.54 | 0.95 |
| 28 | 1.63 | Lu 68% | 1.01 | −1.46 | 3.57 | 1.04 |
| 29 | 1.69 | Lu 69% | −1.53 | 0.99 | 3.64 | 1.03 |
| 30 | 1.71 | Lu 59% | −1.42 | 0.93 | 3.72 | 1.08 |
| 31 | 1.78 | Lu 44% | 0.28 | −2.01 | 4.35 | 0.87 |
| 32 | 1.80 | Nb 52% | 0.17 | −2.23 | 5.19 | 1.05 |
| 33 | 1.84 | Nb 61% | −2.79 | −0.04 | 5.44 | 0.87 |
| 34 | 1.90 | Tl 48% | 1.58 | 1.55 | 2.16 | 1.76 |
| 35 | 1.94 | Lu 56% | −0.65 | 1.73 | 2.72 | 1.27 |
| 36 | 1.94 | Lu 49% | 1.64 | −0.75 | 3.15 | 1.35 |
| 37 | 1.99 | Lu 58% | 1.47 | 1.42 | 2.10 | 1.66 |
| 38 | 1.99 | Lu 76% | 0.55 | 0.50 | 2.39 | 1.14 |
| 39 | 1.99 | Lu 76% | 0.55 | 0.50 | 2.39 | 1.14 |
| 40 | 2.08 | Tl 80% | 1.94 | 1.90 | 2.67 | 2.17 |
| 41 | 2.11 | Lu 100% | 0.47 | 0.43 | 2.69 | 1.20 |
| 42 | 2.16 | Lu 72% | 0.83 | 0.87 | 2.43 | 1.38 |
| 43 | 2.16 | Lu 73% | 0.83 | 0.87 | 2.43 | 1.38 |
| 44 | 2.18 | Lu 78% | 0.67 | 0.69 | 2.29 | 1.22 |
| 45 | 2.18 | Lu 78% | 0.67 | 0.69 | 2.29 | 1.22 |
| 46 | 2.20 | Tl 57% | 1.74 | 1.82 | 2.73 | 2.10 |
| 47 | 2.20 | Lu 99% | 0.43 | 0.48 | 2.48 | 1.13 |
| 48 | 2.22 | Lu 57% | 2.80 | 2.80 | 0.42 | 2.01 |
| 49 | 2.22 | Lu 56% | 2.80 | 2.80 | 0.42 | 2.01 |
| 50 | 2.22 | Lu 59% | 2.78 | 2.78 | 0.30 | 1.95 |
| 51 | 2.23 | Lu 60% | 2.78 | 2.78 | 0.30 | 1.95 |
| 52 | 2.23 | Lu 59% | 1.61 | 1.67 | 2.53 | 1.93 |
| 53 | 2.24 | Lu 47% | 2.04 | 2.04 | 1.60 | 1.89 |
| 54 | 2.24 | Lu 56% | 2.04 | 2.04 | 1.60 | 1.89 |
| 55 | 2.25 | Lu 61% | 2.04 | 2.04 | 1.60 | 1.89 |
| 56 | 2.25 | Tl 46% | 1.81 | 2.66 | 1.62 | 2.03 |
| 57 | 2.26 | Lu 57% | 2.57 | 1.91 | 1.37 | 1.95 |
| 58 | 2.28 | Lu 100% | 0.35 | 0.35 | 2.55 | 1.08 |
| 59 | 2.30 | Lu 100% | 0.35 | 0.41 | 2.28 | 1.01 |
| 60 | 2.31 | Lu 74% | 0.37 | 0.35 | 1.85 | 0.86 |
| 61 | 2.31 | Lu 75% | 0.37 | 0.35 | 1.85 | 0.86 |
| 62 | 2.44 | Lu 96% | 1.09 | 0.96 | 2.02 | 1.36 |
| 63 | 2.50 | Lu 99% | −0.20 | 1.18 | 2.32 | 1.10 |
| 64 | 2.50 | Lu 98% | 0.76 | 0.34 | 2.38 | 1.16 |
| 65 | 2.51 | Lu 97% | 0.76 | 0.34 | 2.38 | 1.16 |
| 66 | 2.51 | Lu 97% | 0.76 | 0.34 | 2.38 | 1.16 |
| 67 | 2.54 | Lu 95% | 1.15 | 1.29 | 1.72 | 1.38 |
| 68 | 2.60 | Lu 100% | 0.60 | 0.55 | 2.24 | 1.13 |
| 69 | 2.69 | Lu 100% | 0.56 | 0.60 | 2.06 | 1.07 |
| 70 | 2.71 | Lu 100% | 0.33 | 0.56 | 2.09 | 0.99 |
| 71 | 2.73 | Lu 99% | 0.66 | 0.65 | 2.14 | 1.15 |
| 72 | 2.73 | Lu 99% | 0.66 | 0.65 | 2.14 | 1.15 |
| 73 | 2.75 | Lu 99% | 0.59 | 0.87 | 2.00 | 1.16 |
| 74 | 2.76 | Lu 98% | 0.62 | 0.60 | 2.26 | 1.16 |
| 75 | 2.76 | Lu 98% | 0.62 | 0.60 | 2.26 | 1.16 |
| 76 | 2.78 | Lu 100% | 1.03 | 0.30 | 1.91 | 1.08 |
| 77 | 2.78 | Lu 99% | 0.63 | 0.58 | 2.10 | 1.10 |
| 78 | 2.78 | Lu 96% | 0.63 | 0.58 | 2.10 | 1.10 |
| 79 | 2.78 | Lu 96% | 0.63 | 0.58 | 2.10 | 1.10 |
| 80 | 2.82 | Lu 97% | 0.95 | 0.73 | 1.76 | 1.15 |
| 81 | 2.84 | Lu 99% | 0.66 | 1.09 | 1.82 | 1.19 |
| 82 | 2.87 | Lu 99% | 0.71 | 0.67 | 1.77 | 1.05 |
| 83 | 2.91 | Lu 99% | 0.74 | 0.86 | 1.86 | 1.15 |
| 84 | 2.94 | Lu 100% | 0.55 | 0.54 | 2.37 | 1.15 |
| 85 | 2.94 | Lu 100% | 0.55 | 0.54 | 2.37 | 1.15 |
| 86 | 2.98 | Lu 100% | −0.10 | 1.82 | 2.15 | 1.29 |
| 87 | 3.00 | Lu 100% | 1.94 | −0.09 | 2.19 | 1.35 |
| 88 | 3.08 | Nb 54% | −0.73 | 2.05 | 1.01 | 0.78 |
| 89 | 3.09 | Nb 55% | 2.03 | −0.71 | 1.02 | 0.78 |
| 90 | 3.11 | Lu 99% | 1.09 | 1.25 | 1.90 | 1.41 |
| 91 | 3.13 | Lu 96% | 1.18 | 1.23 | 1.91 | 1.44 |
| 92 | 3.26 | Lu 99% | 1.32 | 1.27 | 2.23 | 1.60 |
| 93 | 3.30 | Lu 100% | 1.63 | 1.63 | −0.33 | 0.98 |
| 94 | 3.30 | Lu 100% | 1.63 | 1.63 | −0.33 | 0.98 |
| 95 | 3.30 | Lu 100% | 1.63 | 1.63 | −0.33 | 0.98 |
| 96 | 3.30 | Lu 100% | 1.63 | 1.63 | −0.33 | 0.98 |
| 97 | 3.31 | Lu 100% | 1.54 | 1.54 | −0.48 | 0.86 |
| 98 | 3.31 | Lu 100% | 1.54 | 1.54 | −0.48 | 0.86 |
| 99 | 3.32 | Lu 100% | 1.33 | 1.34 | 0.47 | 1.05 |
| 100 | 3.32 | Lu 100% | 1.33 | 1.34 | 0.47 | 1.05 |
| 101 | 3.32 | Lu 90% | 1.33 | 1.34 | 0.47 | 1.05 |
| 102 | 3.34 | Lu 100% | 1.55 | 1.57 | −0.18 | 0.98 |
| 103 | 3.34 | Lu 100% | 1.55 | 1.57 | −0.18 | 0.98 |
| 104 | 3.35 | Lu 100% | 1.67 | 1.66 | 0.11 | 1.15 |
| 105 | 3.35 | Lu 100% | 1.67 | 1.66 | 0.11 | 1.15 |
| 106 | 3.38 | Lu 100% | 1.67 | 1.68 | 0.44 | 1.26 |
| 107 | 3.39 | Lu 100% | 1.67 | 1.68 | 0.44 | 1.26 |
| 108 | 3.41 | Lu 100% | 1.74 | 1.73 | 0.72 | 1.39 |
| 109 | 3.41 | Lu 100% | 1.74 | 1.73 | 0.72 | 1.39 |
| 110 | 3.42 | Lu 100% | 1.72 | 1.76 | 0.73 | 1.40 |
| 111 | 3.42 | Lu 100% | 1.72 | 1.76 | 0.73 | 1.40 |
| 112 | 3.43 | Lu 100% | 1.74 | 1.75 | 0.98 | 1.49 |
| 113 | 3.43 | Lu 100% | 1.74 | 1.75 | 0.98 | 1.49 |
| 114 | 3.49 | Lu 98% | 1.71 | 1.73 | 0.93 | 1.46 |
| 115 | 3.49 | Lu 98% | 1.71 | 1.73 | 0.93 | 1.46 |
| 116 | 3.52 | Lu 98% | 1.66 | 1.67 | 0.85 | 1.39 |
| 117 | 3.52 | Lu 98% | 1.66 | 1.67 | 0.85 | 1.39 |
| 118 | 3.53 | Lu 95% | 1.13 | 1.11 | 1.52 | 1.25 |
| 119 | 3.59 | Lu 100% | 1.64 | 1.66 | 1.01 | 1.43 |
| 120 | 3.59 | Lu 100% | 1.64 | 1.66 | 1.01 | 1.43 |
| 121 | 3.61 | Lu 100% | 1.65 | 1.66 | 1.01 | 1.44 |
| 122 | 3.61 | Lu 100% | 1.65 | 1.66 | 1.01 | 1.44 |
| 123 | 3.65 | Lu 99% | 1.22 | 1.19 | 1.51 | 1.31 |
| 124 | 3.71 | Lu 99% | 1.23 | 1.23 | 1.74 | 1.40 |
| 125 | 3.76 | Lu 80% | 0.35 | 1.81 | 1.00 | 1.06 |
| 126 | 3.77 | Lu 83% | 0.53 | 0.54 | 1.81 | 0.96 |
| 127 | 3.78 | Lu 80% | 1.72 | 0.44 | 0.96 | 1.04 |
| 128 | 3.92 | Lu 86% | 2.00 | 0.67 | 1.02 | 1.23 |
| 129 | 3.93 | Lu 86% | 0.73 | 1.92 | 0.92 | 1.19 |
| 130 | 4.39 | Nb 76% | 1.33 | −1.69 | 1.33 | 0.32 |
| 131 | 4.41 | Nb 75% | −1.65 | 1.46 | 1.39 | 0.40 |
| 132 | 4.45 | Nb 98% | 1.04 | 0.34 | 0.79 | 0.72 |
| 133 | 4.46 | Nb 98% | 0.24 | 1.00 | 0.84 | 0.70 |
| 134 | 4.64 | Nb 100% | 0.67 | 0.66 | 0.70 | 0.67 |
| 135 | 4.64 | Nb 100% | 0.67 | 0.66 | 0.70 | 0.67 |
| 136 | 4.83 | Nb 99% | 1.35 | 1.14 | 0.48 | 0.99 |
| 137 | 4.84 | Nb 99% | 1.07 | 1.40 | 0.49 | 0.99 |
| 138 | 4.92 | Nb 84% | 0.31 | 0.36 | 1.14 | 0.60 |
| 139 | 5.33 | Nb 99% | 1.43 | 1.53 | 0.88 | 1.28 |
| 140 | 5.37 | Nb 100% | 1.67 | 1.29 | 0.78 | 1.25 |
| 141 | 5.53 | Nb 99% | 1.01 | 1.09 | 0.93 | 1.01 |
| 142 | 5.70 | Nb 99% | −0.78 | −0.75 | 1.56 | 0.01 |
| 143 | 5.73 | Nb 99% | −0.24 | 1.55 | 0.89 | 0.73 |
| 144 | 5.76 | Nb 99% | 1.37 | −0.11 | 0.91 | 0.72 |

Over the whole mesh, with the branches numbered by frequency at each wave vector:

| Branch | Range (THz) | Mean γ | Its standard deviation | Heat capacity at 300 K (k) | Mostly |
| --- | --- | --- | --- | --- | --- |
| 1 | 0.17 to 1.17 | 1.48 | 0.64 | 0.998 | Lu 90% |
| 2 | 0.18 to 1.18 | 1.45 | 0.61 | 0.998 | Lu 91% |
| 3 | 0.26 to 1.18 | 1.49 | 0.57 | 0.998 | Lu 91% |
| 4 | 0.30 to 1.23 | 1.46 | 0.53 | 0.998 | Lu 90% |
| 5 | 0.33 to 1.55 | 0.97 | 0.67 | 0.997 | Lu 83% |
| 6 | 0.42 to 1.55 | 1.06 | 0.61 | 0.997 | Lu 84% |
| 7 | 0.47 to 1.60 | 1.16 | 0.40 | 0.997 | Lu 86% |
| 8 | 0.52 to 1.61 | 1.17 | 0.43 | 0.997 | Lu 86% |
| 9 | 0.60 to 1.63 | 1.06 | 0.29 | 0.997 | Lu 85% |
| 10 | 0.64 to 1.63 | 1.05 | 0.33 | 0.996 | Lu 85% |
| 11 | 0.75 to 1.64 | 1.07 | 0.34 | 0.996 | Lu 84% |
| 12 | 0.79 to 1.65 | 1.07 | 0.30 | 0.996 | Lu 83% |
| 13 | 0.81 to 1.67 | 1.04 | 0.24 | 0.996 | Lu 84% |
| 14 | 0.96 to 1.68 | 1.14 | 0.18 | 0.996 | Lu 84% |
| 15 | 0.98 to 1.69 | 0.91 | 0.26 | 0.996 | Lu 85% |
| 16 | 0.99 to 1.70 | 0.89 | 0.22 | 0.995 | Lu 84% |
| 17 | 1.13 to 1.71 | 0.91 | 0.22 | 0.995 | Lu 78% |
| 18 | 1.14 to 1.73 | 0.88 | 0.26 | 0.995 | Lu 77% |
| 19 | 1.23 to 1.74 | 0.89 | 0.20 | 0.995 | Lu 79% |
| 20 | 1.29 to 1.76 | 0.92 | 0.22 | 0.994 | Lu 79% |
| 21 | 1.30 to 1.77 | 0.96 | 0.24 | 0.994 | Lu 78% |
| 22 | 1.41 to 1.79 | 1.01 | 0.20 | 0.994 | Lu 73% |
| 23 | 1.45 to 1.80 | 1.01 | 0.26 | 0.994 | Lu 71% |
| 24 | 1.45 to 1.82 | 0.99 | 0.24 | 0.994 | Lu 74% |
| 25 | 1.55 to 1.84 | 0.93 | 0.27 | 0.994 | Lu 71% |
| 26 | 1.57 to 1.86 | 0.93 | 0.24 | 0.993 | Lu 75% |
| 27 | 1.64 to 1.89 | 0.98 | 0.21 | 0.993 | Lu 72% |
| 28 | 1.66 to 1.89 | 1.04 | 0.28 | 0.993 | Lu 69% |
| 29 | 1.68 to 1.92 | 1.10 | 0.21 | 0.993 | Lu 68% |
| 30 | 1.75 to 1.94 | 1.09 | 0.19 | 0.993 | Lu 67% |
| 31 | 1.76 to 1.96 | 1.15 | 0.26 | 0.992 | Lu 68% |
| 32 | 1.79 to 1.98 | 1.17 | 0.26 | 0.992 | Lu 65% |
| 33 | 1.83 to 1.99 | 1.24 | 0.25 | 0.992 | Lu 62% |
| 34 | 1.86 to 2.00 | 1.23 | 0.28 | 0.992 | Lu 63% |
| 35 | 1.88 to 2.02 | 1.19 | 0.29 | 0.992 | Lu 63% |
| 36 | 1.88 to 2.03 | 1.25 | 0.29 | 0.992 | Lu 62% |
| 37 | 1.89 to 2.04 | 1.25 | 0.30 | 0.992 | Lu 61% |
| 38 | 1.92 to 2.04 | 1.29 | 0.31 | 0.992 | Lu 59% |
| 39 | 1.92 to 2.07 | 1.35 | 0.30 | 0.991 | Lu 55% |
| 40 | 1.95 to 2.08 | 1.37 | 0.32 | 0.991 | Lu 54% |
| 41 | 1.96 to 2.09 | 1.35 | 0.27 | 0.991 | Lu 58% |
| 42 | 1.98 to 2.12 | 1.37 | 0.32 | 0.991 | Lu 56% |
| 43 | 1.98 to 2.13 | 1.35 | 0.33 | 0.991 | Lu 58% |
| 44 | 1.99 to 2.17 | 1.31 | 0.31 | 0.991 | Lu 62% |
| 45 | 2.00 to 2.19 | 1.31 | 0.34 | 0.991 | Lu 64% |
| 46 | 2.00 to 2.20 | 1.27 | 0.32 | 0.991 | Lu 67% |
| 47 | 2.01 to 2.21 | 1.26 | 0.31 | 0.990 | Lu 68% |
| 48 | 2.02 to 2.21 | 1.23 | 0.32 | 0.990 | Lu 70% |
| 49 | 2.03 to 2.21 | 1.25 | 0.33 | 0.990 | Lu 72% |
| 50 | 2.04 to 2.22 | 1.23 | 0.38 | 0.990 | Lu 71% |
| 51 | 2.05 to 2.25 | 1.19 | 0.33 | 0.990 | Lu 77% |
| 52 | 2.07 to 2.27 | 1.18 | 0.33 | 0.990 | Lu 79% |
| 53 | 2.08 to 2.28 | 1.12 | 0.32 | 0.990 | Lu 82% |
| 54 | 2.10 to 2.29 | 1.11 | 0.27 | 0.990 | Lu 82% |
| 55 | 2.10 to 2.31 | 1.08 | 0.26 | 0.989 | Lu 83% |
| 56 | 2.12 to 2.33 | 1.04 | 0.21 | 0.989 | Lu 86% |
| 57 | 2.13 to 2.34 | 1.03 | 0.17 | 0.989 | Lu 88% |
| 58 | 2.13 to 2.35 | 1.02 | 0.21 | 0.989 | Lu 88% |
| 59 | 2.14 to 2.39 | 1.05 | 0.22 | 0.989 | Lu 87% |
| 60 | 2.15 to 2.40 | 1.04 | 0.18 | 0.989 | Lu 87% |
| 61 | 2.17 to 2.42 | 1.05 | 0.16 | 0.988 | Lu 88% |
| 62 | 2.18 to 2.44 | 1.07 | 0.17 | 0.988 | Lu 90% |
| 63 | 2.19 to 2.49 | 1.03 | 0.18 | 0.988 | Lu 90% |
| 64 | 2.21 to 2.51 | 1.04 | 0.15 | 0.988 | Lu 91% |
| 65 | 2.22 to 2.52 | 1.04 | 0.14 | 0.988 | Lu 91% |
| 66 | 2.24 to 2.54 | 1.06 | 0.16 | 0.988 | Lu 92% |
| 67 | 2.26 to 2.59 | 1.05 | 0.15 | 0.987 | Lu 91% |
| 68 | 2.29 to 2.63 | 1.04 | 0.18 | 0.987 | Lu 90% |
| 69 | 2.31 to 2.68 | 1.04 | 0.18 | 0.987 | Lu 90% |
| 70 | 2.34 to 2.71 | 1.03 | 0.14 | 0.987 | Lu 89% |
| 71 | 2.35 to 2.73 | 1.04 | 0.15 | 0.986 | Lu 91% |
| 72 | 2.37 to 2.73 | 1.06 | 0.13 | 0.986 | Lu 92% |
| 73 | 2.40 to 2.75 | 1.06 | 0.15 | 0.986 | Lu 90% |
| 74 | 2.42 to 2.76 | 1.10 | 0.14 | 0.986 | Lu 91% |
| 75 | 2.46 to 2.77 | 1.11 | 0.15 | 0.985 | Lu 91% |
| 76 | 2.49 to 2.78 | 1.15 | 0.15 | 0.985 | Lu 92% |
| 77 | 2.49 to 2.80 | 1.16 | 0.16 | 0.985 | Lu 93% |
| 78 | 2.50 to 2.81 | 1.16 | 0.20 | 0.985 | Lu 92% |
| 79 | 2.60 to 2.84 | 1.19 | 0.15 | 0.984 | Lu 90% |
| 80 | 2.62 to 2.87 | 1.20 | 0.16 | 0.984 | Lu 90% |
| 81 | 2.62 to 2.90 | 1.19 | 0.12 | 0.984 | Lu 93% |
| 82 | 2.65 to 2.92 | 1.17 | 0.11 | 0.984 | Lu 93% |
| 83 | 2.66 to 2.94 | 1.15 | 0.16 | 0.983 | Lu 91% |
| 84 | 2.67 to 2.95 | 1.23 | 0.11 | 0.983 | Lu 94% |
| 85 | 2.70 to 2.96 | 1.24 | 0.14 | 0.983 | Lu 92% |
| 86 | 2.71 to 2.98 | 1.20 | 0.20 | 0.983 | Lu 90% |
| 87 | 2.72 to 3.03 | 1.20 | 0.19 | 0.982 | Lu 89% |
| 88 | 2.73 to 3.08 | 1.14 | 0.22 | 0.982 | Lu 86% |
| 89 | 2.76 to 3.09 | 1.20 | 0.20 | 0.982 | Lu 91% |
| 90 | 2.84 to 3.12 | 1.18 | 0.22 | 0.982 | Lu 87% |
| 91 | 2.87 to 3.17 | 1.23 | 0.17 | 0.981 | Lu 93% |
| 92 | 2.89 to 3.25 | 1.22 | 0.18 | 0.981 | Lu 93% |
| 93 | 2.89 to 3.28 | 1.22 | 0.17 | 0.981 | Lu 93% |
| 94 | 2.92 to 3.28 | 1.20 | 0.19 | 0.981 | Lu 92% |
| 95 | 2.96 to 3.29 | 1.24 | 0.17 | 0.980 | Lu 92% |
| 96 | 2.98 to 3.29 | 1.22 | 0.22 | 0.980 | Lu 90% |
| 97 | 3.01 to 3.30 | 1.23 | 0.19 | 0.980 | Lu 89% |
| 98 | 3.03 to 3.30 | 1.21 | 0.19 | 0.980 | Lu 87% |
| 99 | 3.04 to 3.30 | 1.16 | 0.26 | 0.979 | Lu 84% |
| 100 | 3.06 to 3.31 | 1.31 | 0.15 | 0.979 | Lu 93% |
| 101 | 3.07 to 3.32 | 1.22 | 0.27 | 0.979 | Lu 86% |
| 102 | 3.09 to 3.33 | 1.29 | 0.17 | 0.979 | Lu 88% |
| 103 | 3.10 to 3.34 | 1.28 | 0.24 | 0.978 | Lu 88% |
| 104 | 3.11 to 3.35 | 1.37 | 0.18 | 0.978 | Lu 91% |
| 105 | 3.12 to 3.37 | 1.35 | 0.17 | 0.978 | Lu 91% |
| 106 | 3.13 to 3.38 | 1.36 | 0.11 | 0.978 | Lu 91% |
| 107 | 3.13 to 3.40 | 1.37 | 0.14 | 0.977 | Lu 92% |
| 108 | 3.14 to 3.43 | 1.38 | 0.13 | 0.977 | Lu 92% |
| 109 | 3.15 to 3.43 | 1.38 | 0.19 | 0.977 | Lu 91% |
| 110 | 3.16 to 3.45 | 1.40 | 0.08 | 0.977 | Lu 94% |
| 111 | 3.16 to 3.46 | 1.40 | 0.07 | 0.977 | Lu 93% |
| 112 | 3.17 to 3.47 | 1.39 | 0.12 | 0.977 | Lu 95% |
| 113 | 3.18 to 3.48 | 1.42 | 0.06 | 0.976 | Lu 97% |
| 114 | 3.21 to 3.48 | 1.41 | 0.07 | 0.976 | Lu 95% |
| 115 | 3.22 to 3.49 | 1.38 | 0.11 | 0.976 | Lu 93% |
| 116 | 3.24 to 3.51 | 1.41 | 0.07 | 0.976 | Lu 96% |
| 117 | 3.26 to 3.52 | 1.39 | 0.08 | 0.976 | Lu 95% |
| 118 | 3.28 to 3.55 | 1.34 | 0.12 | 0.976 | Lu 94% |
| 119 | 3.29 to 3.58 | 1.23 | 0.17 | 0.975 | Lu 83% |
| 120 | 3.33 to 3.59 | 1.21 | 0.19 | 0.975 | Lu 80% |
| 121 | 3.40 to 3.60 | 1.22 | 0.26 | 0.974 | Lu 84% |
| 122 | 3.43 to 3.72 | 1.17 | 0.34 | 0.974 | Lu 80% |
| 123 | 3.50 to 3.74 | 1.08 | 0.26 | 0.973 | Lu 76% |
| 124 | 3.54 to 3.75 | 1.10 | 0.25 | 0.972 | Lu 78% |
| 125 | 3.57 to 3.77 | 1.15 | 0.11 | 0.972 | Lu 90% |
| 126 | 3.58 to 3.84 | 1.10 | 0.18 | 0.971 | Lu 79% |
| 127 | 3.62 to 3.85 | 1.05 | 0.21 | 0.971 | Lu 71% |
| 128 | 3.64 to 3.92 | 1.02 | 0.23 | 0.970 | Lu 62% |
| 129 | 3.71 to 3.93 | 0.92 | 0.25 | 0.969 | Nb 53% |
| 130 | 3.82 to 4.37 | 0.82 | 0.26 | 0.968 | Nb 67% |
| 131 | 3.88 to 4.41 | 0.74 | 0.20 | 0.966 | Nb 76% |
| 132 | 3.89 to 4.43 | 0.77 | 0.16 | 0.965 | Nb 70% |
| 133 | 3.93 to 4.45 | 0.78 | 0.21 | 0.963 | Nb 66% |
| 134 | 3.98 to 4.62 | 0.66 | 0.23 | 0.961 | Nb 83% |
| 135 | 4.12 to 4.66 | 0.58 | 0.31 | 0.959 | Nb 84% |
| 136 | 4.16 to 4.85 | 0.64 | 0.32 | 0.956 | Nb 89% |
| 137 | 4.57 to 4.91 | 0.73 | 0.31 | 0.953 | Nb 94% |
| 138 | 4.62 to 5.21 | 0.74 | 0.34 | 0.951 | Nb 97% |
| 139 | 4.70 to 5.37 | 0.75 | 0.26 | 0.947 | Nb 98% |
| 140 | 4.72 to 5.42 | 0.87 | 0.23 | 0.943 | Nb 98% |
| 141 | 5.23 to 5.53 | 0.81 | 0.17 | 0.941 | Nb 99% |
| 142 | 5.30 to 5.67 | 0.83 | 0.19 | 0.938 | Nb 99% |
| 143 | 5.51 to 5.80 | 0.78 | 0.10 | 0.934 | Nb 99% |
| 144 | 5.73 to 5.90 | 0.66 | 0.10 | 0.931 | Nb 100% |

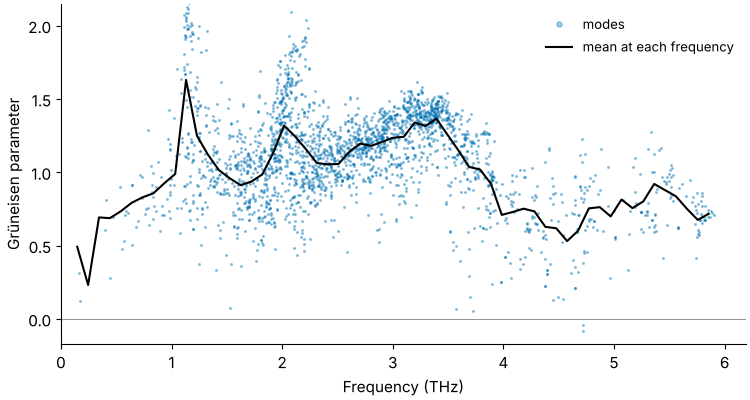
The volume Grüneisen parameters of 2,500 modes of ordering F3-1 picked at random from the mesh, of which 12 lie outside the plot. A positive one softens as the crystal swells. Modes with a negative one hold 0.2% of the heat capacity at 300 K.

### Expansion to first order

Warming at a fixed cell builds up a thermal pressure, positive in compression, whose slope with temperature is Σ c·γᵢ/V over the modes, where c is a mode's heat capacity. Letting the cell yield turns that into α = S·Σ c·γ/V. At 300 K, Cv = 2.9479 k per atom and V = 26.171 Å³ per atom, so Cv/V = 1.5552 MPa/K.

| Direction | γ, weighted by heat capacity | Thermal pressure's slope (MPa/K) | α (10⁻⁶/K) |
| --- | --- | --- | --- |
| xx | 0.953 | 1.483 | 3.86 |
| yy | 0.962 | 1.496 | 4.11 |
| zz | 1.465 | 2.279 | 22.57 |
| yz | 0.000 | 0.000 | 0.00 |
| xz | 0.000 | 0.000 | 0.00 |
| xy | 0.000 | 0.000 | 0.00 |

The first three add up to a volume coefficient of 30.5×10⁻⁶/K, and the shears are engineering strains. The tensor's principal values are 3.9, 4.1, 22.6×10⁻⁶/K. Zero-point motion alone swells the static cell by 0.20% in volume. The heat capacity at constant pressure adds T·V·α·C·α, which is 0.0360 k per atom at 300 K.

| T (K) | γ = αBV/Cv | α along a (10⁻⁶/K) | along b | along c | α volume | Volume over the static one (%) | Cp (J/(K mol of atoms)) |
| --- | --- | --- | --- | --- | --- | --- | --- |
| 30 | 1.122 | 0.85 | 0.73 | 8.53 | 10.12 | 0.206 | 8.055 |
| 40 | 1.127 | 1.53 | 1.39 | 12.19 | 15.10 | 0.219 | 11.986 |
| 50 | 1.127 | 2.11 | 1.94 | 14.82 | 18.87 | 0.236 | 14.979 |
| 75 | 1.122 | 3.02 | 2.82 | 18.51 | 24.35 | 0.291 | 19.426 |
| 100 | 1.119 | 3.46 | 3.25 | 20.22 | 26.94 | 0.355 | 21.579 |
| 125 | 1.117 | 3.71 | 3.48 | 21.12 | 28.30 | 0.425 | 22.739 |
| 150 | 1.116 | 3.85 | 3.61 | 21.63 | 29.09 | 0.496 | 23.430 |
| 200 | 1.114 | 3.99 | 3.75 | 22.17 | 29.92 | 0.644 | 24.181 |
| 250 | 1.113 | 4.07 | 3.82 | 22.43 | 30.32 | 0.795 | 24.570 |
| 300 | 1.113 | 4.11 | 3.86 | 22.57 | 30.54 | 0.947 | 24.810 |
| 350 | 1.113 | 4.13 | 3.88 | 22.66 | 30.67 | 1.100 | 24.976 |
| 400 | 1.113 | 4.15 | 3.90 | 22.72 | 30.76 | 1.254 | 25.103 |
| 450 | 1.112 | 4.16 | 3.91 | 22.76 | 30.82 | 1.408 | 25.206 |
| 500 | 1.112 | 4.16 | 3.91 | 22.79 | 30.86 | 1.562 | 25.295 |
| 600 | 1.112 | 4.18 | 3.92 | 22.82 | 30.92 | 1.871 | 25.447 |
| 700 | 1.112 | 4.18 | 3.93 | 22.84 | 30.96 | 2.180 | 25.580 |
| 800 | 1.112 | 4.19 | 3.93 | 22.86 | 30.98 | 2.490 | 25.702 |
| 900 | 1.112 | 4.19 | 3.94 | 22.87 | 30.99 | 2.800 | 25.818 |
| 1000 | 1.112 | 4.19 | 3.94 | 22.88 | 31.00 | 3.110 | 25.931 |

Under 30 K the mesh is too coarse for the few modes that count.

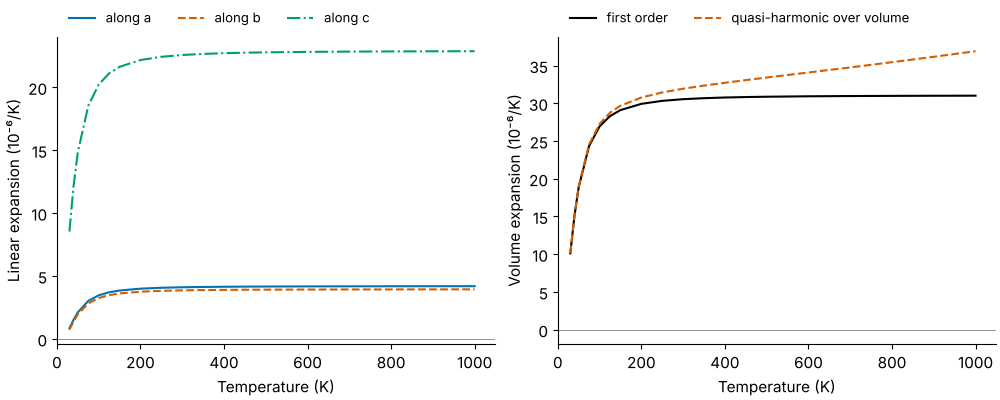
The coefficients of thermal expansion of ordering F3-1, along the conventional cell's axes to first order (left) and of its volume (right). The quasi-harmonic curve ends where its least free energy leaves the volumes in the fit, or at 1,000 K.

### The quasi-harmonic approximation over volume

At each of these volumes the cell's shape and the atoms were relaxed in the static potential, and the phonons were calculated again. Energies are in meV per atom, the static one being measured from the static minimum.

| Change (%) | Volume (Å³/atom) | Static energy | Static pressure (GPa) | Lowest mode (THz) | Mean (THz) | Phonons' free energy at 0 K | 300 K | 600 K | 900 K | In the fit |
| --- | --- | --- | --- | --- | --- | --- | --- | --- | --- | --- |
| −3.5 | 25.255 | 5.99 | 2.153 | 0.17 | 2.793 | 17.32 | −67.67 | −243.95 | −460.58 | yes |
| −2.0 | 25.647 | 1.91 | 1.188 | 0.17 | 2.746 | 17.04 | −68.98 | −246.54 | −464.44 | yes |
| −1.0 | 25.909 | 0.47 | 0.580 | 0.16 | 2.717 | 16.85 | −69.85 | −248.25 | −467.01 | yes |
| 0.0 | 26.171 | 0.00 | 0.000 | 0.16 | 2.687 | 16.67 | −70.71 | −249.96 | −469.57 | yes |
| 1.0 | 26.432 | 0.46 | −0.554 | 0.16 | 2.658 | 16.49 | −71.59 | −251.70 | −472.17 | yes |
| 2.0 | 26.694 | 1.80 | −1.082 | 0.16 | 2.630 | 16.31 | −72.46 | −253.43 | −474.75 | yes |
| 3.5 | 27.087 | 5.37 | −1.831 | 0.16 | 2.589 | 16.06 | −73.75 | −255.97 | −478.55 | yes |
| 5.0 | 27.479 | 10.73 | −2.529 | 0.16 | 2.546 | 15.79 | −75.13 | −258.70 | −482.65 | yes |
| 7.0 | 28.003 | 20.41 | −3.384 | 0.16 | 2.491 | 15.46 | −76.96 | −262.32 | −488.07 | yes |
| 9.5 | 28.657 | 36.22 | −4.341 | 0.15 | 2.426 | 15.05 | −79.26 | −266.87 | −494.89 | yes |

The static energy is fitted by a third-order Birch–Murnaghan curve, which gives the calculated pressures within 0.01 GPa, and the phonons' free energy by a parabola, which misses it at 300 K by at most 0.041 meV per atom. Their sum F is least at the equilibrium volume. There B = V·∂²F/∂V², α = (∂s/∂V)/B with s the entropy, and Cp = Cv + T·V·B·α².

| T (K) | Volume (Å³/atom) | B (GPa) | α volume (10⁻⁶/K) | The same to first order | Cp (J/(K mol of atoms)) |
| --- | --- | --- | --- | --- | --- |
| 0 | 26.2219 | 56.4 | 0.0 | 0.0 | 0.000 |
| 50 | 26.2321 | 56.3 | 19.0 | 18.9 | 15.009 |
| 75 | 26.2465 | 56.1 | 24.6 | 24.4 | 19.446 |
| 100 | 26.2635 | 55.9 | 27.3 | 26.9 | 21.589 |
| 125 | 26.2823 | 55.7 | 28.8 | 28.3 | 22.742 |
| 150 | 26.3010 | 55.5 | 29.7 | 29.1 | 23.426 |
| 200 | 26.3409 | 55.1 | 30.8 | 29.9 | 24.167 |
| 250 | 26.3826 | 54.7 | 31.4 | 30.3 | 24.549 |
| 300 | 26.4243 | 54.3 | 31.9 | 30.5 | 24.783 |
| 350 | 26.4668 | 53.9 | 32.3 | 30.7 | 24.946 |
| 400 | 26.5094 | 53.5 | 32.7 | 30.8 | 25.070 |
| 450 | 26.5536 | 53.1 | 33.1 | 30.8 | 25.173 |
| 500 | 26.5978 | 52.7 | 33.4 | 30.9 | 25.262 |
| 600 | 26.6871 | 51.9 | 34.1 | 30.9 | 25.419 |
| 700 | 26.7790 | 51.1 | 34.7 | 31.0 | 25.563 |
| 800 | 26.8734 | 50.2 | 35.4 | 31.0 | 25.702 |
| 900 | 26.9695 | 49.4 | 36.2 | 31.0 | 25.842 |
| 1000 | 27.0682 | 48.6 | 36.9 | 31.0 | 25.984 |

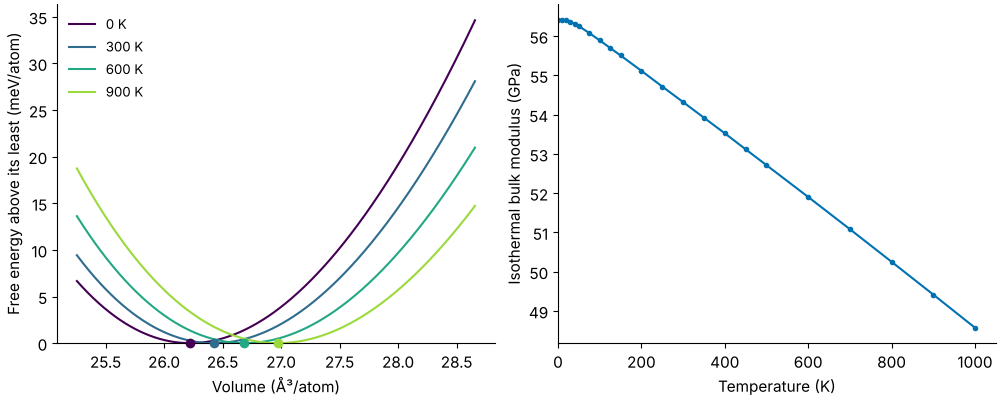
The fitted quasi-harmonic free energy of ordering F3-1 against volume, each curve measured from its own lowest value, with a dot on each minimum that lies inside the range (left). The bulk modulus is the curvature at the minimum (right).

### Error bars

The first-order calculation was repeated with a supercell of 1440 atoms, a mesh of 12×12×2 and strains of ±1.0%. Its lowest mode is 0.20 THz. At 300 K the two runs give the following.

| Run | α along a (10⁻⁶/K) | along b | along c | α volume | γ = αBV/Cv | Static B (GPa) | Cp (J/(K mol of atoms)) | Entropy (J/(K mol of atoms)) |
| --- | --- | --- | --- | --- | --- | --- | --- | --- |
| Main | 4.11 | 3.86 | 22.57 | 30.54 | 1.11 | 56.68 | 24.81 | 48.12 |
| Repeated | 4.17 | 4.10 | 22.17 | 30.44 | 1.11 | 56.68 | 24.81 | 48.12 |

The fit over volume was repeated without an outer volume.

| Fit | B (GPa) | α volume (10⁻⁶/K) |
| --- | --- | --- |
| All volumes | 54.32 | 31.93 |
| Without the smallest | 54.32 | 31.79 |
| Without the largest | 54.34 | 31.92 |

The potential was tested against r²SCAN+rVV10 in a cell of 48 atoms of ordering F3-1, at rest and with every atom moved at random by about 0.06 Å along each axis, one way and then the opposite way. The part of the forces that changes sign is harmonic, and the part that keeps its sign is anharmonic.

| Part | DFT's rms force (eV/Å) | The potential's over DFT's, by least squares | Rms miss |
| --- | --- | --- | --- |
| Harmonic | 0.3111 | 1.04 | 14% |
| Anharmonic | 0.0422 | 0.83 | 33% |

Scaling each set of constants to match DFT gives a further row. The expansion goes as the cubic constants over the square of the harmonic ones, γ as their plain ratio, B as the harmonic ones, and the entropy as −1.5R times their logarithm.

| Value | Source | Arithmetic | Change |
| --- | --- | --- | --- |
| Volume expansion, first order (10⁻⁶/K) | supercell, mesh and strain | 30.44 − 30.54 | −0.10 |
| Volume expansion, first order (10⁻⁶/K) | the two theories | 31.93 − 30.54 | 1.39 |
| Volume expansion, first order (10⁻⁶/K) | the overall force ratio to DFT | 30.54 × (1.04²/0.83 − 1) | 9.26 |
| Volume expansion, quasi-harmonic over volume (10⁻⁶/K) | the two theories | 30.54 − 31.93 | −1.39 |
| Volume expansion, quasi-harmonic over volume (10⁻⁶/K) | the fit's range | 31.79 − 31.93 | −0.14 |
| Volume expansion, quasi-harmonic over volume (10⁻⁶/K) | the overall force ratio to DFT | 31.93 × (1.04²/0.83 − 1) | 9.68 |
| Grüneisen parameter, αBV/Cv | supercell, mesh and strain | 1.11 − 1.11 | 0.00 |
| Grüneisen parameter, αBV/Cv | the two theories | 1.39 × 0.0364, which is BV/Cv in 10⁶ K | 0.05 |
| Grüneisen parameter, αBV/Cv | the overall force ratio to DFT | 1.11 × (1.04/0.83 − 1) | 0.28 |
| Cp (J/(K mol of atoms)) | supercell, mesh and strain | 24.81 − 24.81 | 0.00 |
| Cp (J/(K mol of atoms)) | the expansion's bar | 2 × 9.36/30.54 × 0.30, which is Cp − Cv | 0.18 |
| Vibrational entropy (J/(K mol of atoms)) | supercell, mesh and strain | 48.12 − 48.12 | 0.00 |
| Vibrational entropy (J/(K mol of atoms)) | the overall force ratio to DFT | 1.5R × ln 1.04 | 0.49 |
| Static bulk modulus (GPa) | supercell, mesh and strain | 56.68 − 56.68 | 0.00 |
| Static bulk modulus (GPa) | the overall force ratio to DFT | 56.68 × (1/1.04 − 1) | −2.18 |
| Bulk modulus, quasi-harmonic over volume (GPa) | the fit's range | 54.34 − 54.32 | 0.02 |
| Bulk modulus, quasi-harmonic over volume (GPa) | the overall force ratio to DFT | 54.32 × (1/1.04 − 1) | −2.09 |
